# The statistical mechanics of Co3Mo5F26

The nominal charges in Co3Mo5F26 are Co +2, Mo +4 and F -1. This works out the orderings within each of its polymorphs, which polymorph is lowest at each temperature, and whether it would split into other compounds. These energies come from a learned interatomic potential, not from DFT, and are for static structures at zero pressure. Heights are in meV per atom above the lowest state that the search found. A structure is given by its space group, its conventional cell in Å and degrees, and one atom of each site, with its Wyckoff position and fractional coordinates. Wave vectors and meshes refer to the primitive cell that was calculated, which isn't always the one printed. An atom's neighbours are those within 1.2 times the distance of its nearest, with each distance scaled by the two atoms' covalent radii, and any within the sum of those radii.

## Exchanges

The energy in eV to exchange two atoms and relax, from the cheapest to the dearest exchange tried:
In S1, in a cell of 34 atoms: Co with Mo, 0.31 to 2.08.
In S12, in a cell of 34 atoms: Co with Mo, 0.00 to 3.00.
In S18, in a cell of 34 atoms: Co with Mo, 0.12 to 2.31.

## Framework F1

Framework F1 was taken from state S1. In its cell of 34 atoms, Co and Mo share sites, which gives 56 arrangements. With the shared sites taken as alike it has space group P-1, and 2 symmetry operations map the cell on itself. Symmetry leaves 31 distinct ones, and all were relaxed.

At 300 K, kT = 0.02585 eV. For F1, the 10 largest terms g exp(−ΔE/kT), with ΔE in eV for the cell of 34 atoms above its lowest ordering, and g the number of arrangements that an ordering stands for:
1 × exp(−0.0000/0.02585) = 1
2 × exp(−0.3354/0.02585) = 4.633e-06
1 × exp(−0.5797/0.02585) = 1.828e-10
2 × exp(−0.8385/0.02585) = 1.637e-14
2 × exp(−1.0666/0.02585) = 2.417e-18
2 × exp(−1.0988/0.02585) = 6.956e-19
2 × exp(−1.1105/0.02585) = 4.425e-19
2 × exp(−1.1215/0.02585) = 2.893e-19
2 × exp(−1.1339/0.02585) = 1.788e-19
2 × exp(−1.3684/0.02585) = 2.058e-23
The other 21 orderings add 0.
Z = 1, so F = −kT ln Z = 0.0000 eV for the cell, or 0.00 meV/atom. The mean ΔE is 0.0000 eV, so S = ln Z + ⟨ΔE⟩/kT = 0.000 + 0.000 = 0.000 k for the cell, against ln 56 = 4.025 k for a random arrangement.

At 900 K, kT = 0.07756 eV. For F1, the 10 largest terms g exp(−ΔE/kT), with ΔE in eV for the cell of 34 atoms above its lowest ordering, and g the number of arrangements that an ordering stands for:
1 × exp(−0.0000/0.07756) = 1
2 × exp(−0.3354/0.07756) = 0.02646
1 × exp(−0.5797/0.07756) = 0.0005676
2 × exp(−0.8385/0.07756) = 4.031e-05
2 × exp(−1.0666/0.07756) = 2.13e-06
2 × exp(−1.0988/0.07756) = 1.407e-06
2 × exp(−1.1105/0.07756) = 1.21e-06
2 × exp(−1.1215/0.07756) = 1.05e-06
2 × exp(−1.1339/0.07756) = 8.943e-07
2 × exp(−1.3684/0.07756) = 4.35e-08
The other 21 orderings add 6.398e-09.
Z = 1.027, so F = −kT ln Z = -0.0021 eV for the cell, or -0.06 meV/atom. The mean ΔE is 0.0090 eV, so S = ln Z + ⟨ΔE⟩/kT = 0.027 + 0.116 = 0.143 k for the cell, against ln 56 = 4.025 k for a random arrangement.

For F1 against temperature: the mean energy and the free energy of the arrangements (meV/atom above the lowest state, without vibrations), their entropy and heat capacity (k per atom), the lowest ordering's share, and the Warren–Cowley parameters of nearest shared sites (Co-Mo), which are negative where unlike neighbours are commoner than by chance. Where the atoms' sizes differ much, that shell can miss the longer bonds, and since the parameters are normalised by the overall composition they can then pass their usual bounds. An ordering's symmetry copies count as arrangements here. A random arrangement's entropy is 0.118 k per atom.
100 K: E 0.0, F 0.0, S 0.000, C 0.000, lowest 100%, α -0.71
200 K: E 0.0, F 0.0, S 0.000, C 0.000, lowest 100%, α -0.71
300 K: E 0.0, F 0.0, S 0.000, C 0.000, lowest 100%, α -0.71
450 K: E 0.0, F 0.0, S 0.000, C 0.001, lowest 100%, α -0.71
600 K: E 0.0, F 0.0, S 0.001, C 0.004, lowest 100%, α -0.71
750 K: E +0.1, F 0.0, S 0.002, C 0.009, lowest 99%, α -0.71
900 K: E +0.3, F -0.1, S 0.004, C 0.015, lowest 97%, α -0.71
1050 K: E +0.5, F -0.1, S 0.007, C 0.020, lowest 95%, α -0.70
1200 K: E +0.8, F -0.2, S 0.010, C 0.025, lowest 92%, α -0.70
1500 K: E +1.5, F -0.6, S 0.017, C 0.033, lowest 86%, α -0.70
1800 K: E +2.5, F -1.1, S 0.023, C 0.040, lowest 79%, α -0.69

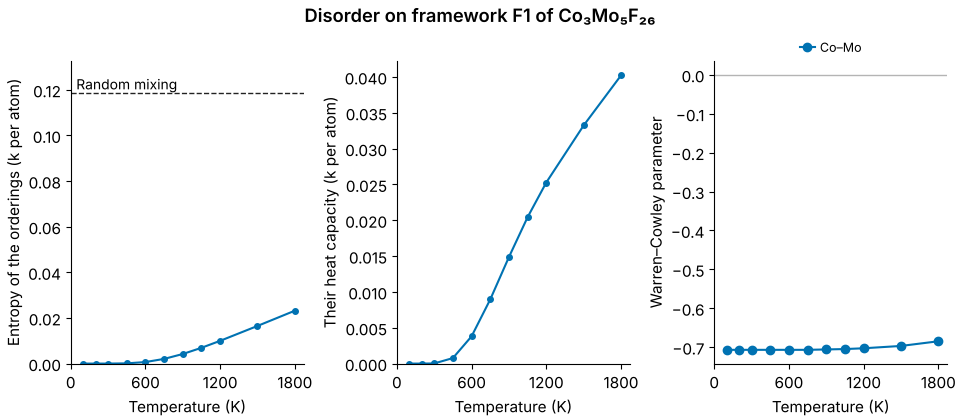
The orderings of framework F1 in equilibrium, without vibrations. Their entropy is 0.000 k per atom at 300 K and 0.004 at 900 K, against 0.118 for random mixing. A negative Warren–Cowley parameter means that unlike neighbours are commoner than by chance.

The lowest ordering of F1:
P-1; a 5.086, b 7.537, c 12.281, α 107.0, β 93.2, γ 91.5
Co 2i 0.531 0.643 0.730
Co 1b 0.000 0.000 0.500
Mo 2i 0.532 0.150 0.735
Mo 1g 0.000 0.500 0.500
Mo 2i 0.949 0.225 0.041
F 2i 0.352 0.674 0.884
F 2i 0.247 0.256 0.813
F 2i 0.137 0.233 0.187
F 2i 0.257 0.812 0.111
F 2i 0.335 0.609 0.269
F 2i 0.803 0.473 0.350
F 2i 0.666 0.882 0.413
F 2i 0.833 0.040 0.651
F 2i 0.127 0.746 0.506
F 2i 0.204 0.034 0.965
F 2i 0.419 0.902 0.734
F 2i 0.176 0.414 0.037
F 2i 0.301 0.393 0.420
Co has 6 F at 1.96–2.10 Å; Mo has 6 F at 1.82–2.06 Å.
Volume 13.21 Å³/atom. Energy 0.0 meV/atom.

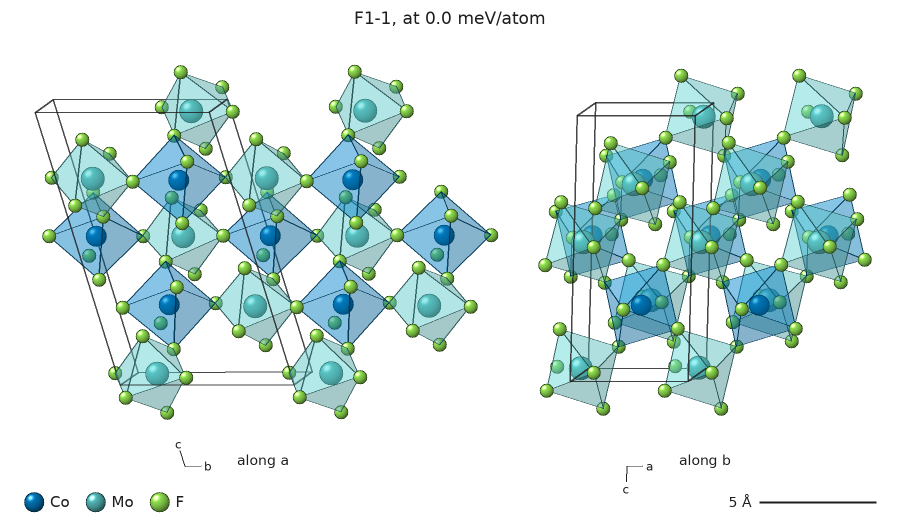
F1-1, at 0.0 meV/atom, seen along a (left) and along b (right), with its conventional cell outlined. Polyhedra are drawn round Co and Mo.

The special quasirandom structure of F1, relaxed:
P1; a 5.071, b 7.323, c 12.088, α 103.8, β 91.7, γ 91.5
Co 0.997 0.001 0.499
Co 0.992 0.504 0.504
Co 0.026 0.777 0.983
Mo 0.507 0.642 0.740
Mo 0.481 0.367 0.267
Mo 0.518 0.143 0.731
Mo 0.475 0.863 0.263
Mo 0.973 0.246 0.018
F 0.320 0.654 0.878
F 0.216 0.257 0.791
F 0.172 0.243 0.172
F 0.279 0.846 0.121
F 0.720 0.171 0.877
F 0.805 0.761 0.834
F 0.312 0.608 0.258
F 0.783 0.491 0.353
F 0.652 0.879 0.407
F 0.816 0.016 0.652
F 0.120 0.752 0.499
F 0.764 0.752 0.187
F 0.203 0.519 0.654
F 0.181 0.028 0.945
F 0.873 0.251 0.503
F 0.804 0.016 0.050
F 0.356 0.890 0.734
F 0.300 0.360 0.006
F 0.678 0.397 0.737
F 0.300 0.381 0.404
F 0.177 0.984 0.345
F 0.354 0.113 0.583
F 0.896 0.507 0.989
F 0.635 0.121 0.271
F 0.693 0.358 0.132
F 0.683 0.629 0.601
Co has 6 F at 1.93–2.13 Å; Mo has 6 or 7 F at 1.85–2.10 Å.
Volume 12.81 Å³/atom. Energy +32.6 meV/atom.

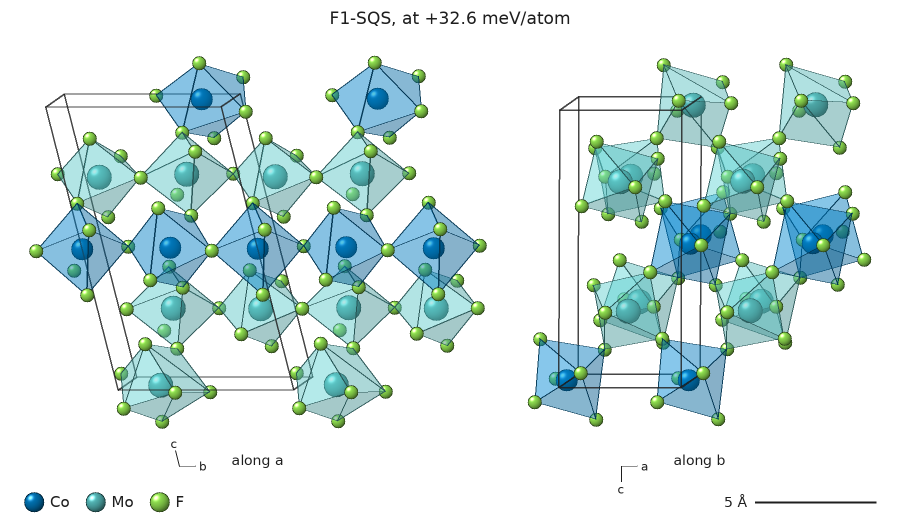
F1-SQS, at +32.6 meV/atom, seen along a (left) and along b (right), with its conventional cell outlined. Polyhedra are drawn round Co and Mo.

## Framework F2

Framework F2 was taken from state S12. In its cell of 34 atoms, Co and Mo share sites, which gives 56 arrangements. With the shared sites taken as alike it has space group Amm2, and 4 symmetry operations map the cell on itself. Symmetry leaves 17 distinct ones, and all were relaxed.

At 300 K, kT = 0.02585 eV. For F2, the 10 largest terms g exp(−ΔE/kT), with ΔE in eV for the cell of 34 atoms above its lowest ordering, and g the number of arrangements that an ordering stands for:
4 × exp(−0.0000/0.02585) = 4
2 × exp(−0.5941/0.02585) = 2.091e-10
2 × exp(−0.5946/0.02585) = 2.055e-10
2 × exp(−0.8511/0.02585) = 1.009e-14
2 × exp(−0.8584/0.02585) = 7.606e-15
4 × exp(−0.9958/0.02585) = 7.483e-17
4 × exp(−1.0134/0.02585) = 3.781e-17
4 × exp(−1.1433/0.02585) = 2.491e-19
4 × exp(−1.1437/0.02585) = 2.452e-19
4 × exp(−1.5213/0.02585) = 1.11e-25
The other 7 orderings add 0.
Z = 4, so F = −kT ln Z = -0.0358 eV for the cell, or -1.05 meV/atom. The mean ΔE is 0.0000 eV, so S = ln Z + ⟨ΔE⟩/kT = 1.386 + 0.000 = 1.386 k for the cell, against ln 56 = 4.025 k for a random arrangement.

At 900 K, kT = 0.07756 eV. For F2, the 10 largest terms g exp(−ΔE/kT), with ΔE in eV for the cell of 34 atoms above its lowest ordering, and g the number of arrangements that an ordering stands for:
4 × exp(−0.0000/0.07756) = 4
2 × exp(−0.5941/0.07756) = 0.0009422
2 × exp(−0.5946/0.07756) = 0.0009368
2 × exp(−0.8511/0.07756) = 3.43e-05
2 × exp(−0.8584/0.07756) = 3.122e-05
4 × exp(−0.9958/0.07756) = 1.062e-05
4 × exp(−1.0134/0.07756) = 8.458e-06
4 × exp(−1.1433/0.07756) = 1.585e-06
4 × exp(−1.1437/0.07756) = 1.577e-06
4 × exp(−1.5213/0.07756) = 1.211e-08
The other 7 orderings add 5.066e-11.
Z = 4.002, so F = −kT ln Z = -0.1076 eV for the cell, or -3.16 meV/atom. The mean ΔE is 0.0003 eV, so S = ln Z + ⟨ΔE⟩/kT = 1.387 + 0.004 = 1.391 k for the cell, against ln 56 = 4.025 k for a random arrangement.

For F2 against temperature: the mean energy and the free energy of the arrangements (meV/atom above the lowest state, without vibrations), their entropy and heat capacity (k per atom), the lowest ordering's share, and the Warren–Cowley parameters of nearest shared sites (Co-Mo), which are negative where unlike neighbours are commoner than by chance. Where the atoms' sizes differ much, that shell can miss the longer bonds, and since the parameters are normalised by the overall composition they can then pass their usual bounds. An ordering's symmetry copies count as arrangements here. A random arrangement's entropy is 0.118 k per atom.
100 K: E +6.5, F +6.2, S 0.041, C 0.000, lowest 100%, α -0.56
200 K: E +6.5, F +5.8, S 0.041, C 0.000, lowest 100%, α -0.56
300 K: E +6.5, F +5.5, S 0.041, C 0.000, lowest 100%, α -0.56
450 K: E +6.5, F +5.0, S 0.041, C 0.000, lowest 100%, α -0.56
600 K: E +6.5, F +4.4, S 0.041, C 0.000, lowest 100%, α -0.56
750 K: E +6.6, F +3.9, S 0.041, C 0.000, lowest 100%, α -0.56
900 K: E +6.6, F +3.4, S 0.041, C 0.001, lowest 100%, α -0.56
1050 K: E +6.6, F +2.9, S 0.041, C 0.002, lowest 100%, α -0.56
1200 K: E +6.6, F +2.3, S 0.042, C 0.004, lowest 100%, α -0.56
1500 K: E +6.8, F +1.2, S 0.043, C 0.010, lowest 99%, α -0.56
1800 K: E +7.1, F +0.1, S 0.046, C 0.018, lowest 97%, α -0.55

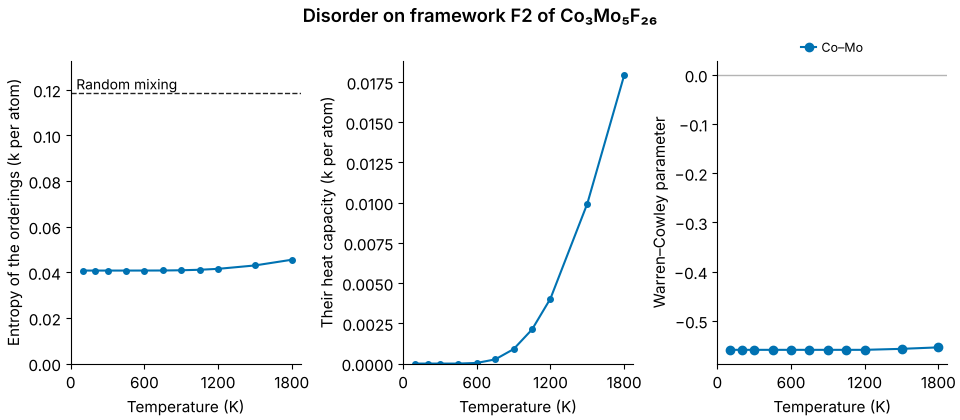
The orderings of framework F2 in equilibrium, without vibrations. Their entropy is 0.041 k per atom at 300 K and 0.041 at 900 K, against 0.118 for random mixing. A negative Warren–Cowley parameter means that unlike neighbours are commoner than by chance.

The lowest ordering of F2:
P1; a 7.572, b 7.574, c 7.645, α 89.5, β 89.4, γ 84.0
Co 0.549 0.958 0.886
Co 0.063 0.880 0.397
Co 0.985 0.394 0.911
Mo 0.467 0.475 0.399
Mo 0.063 0.878 0.895
Mo 0.552 0.962 0.385
Mo 0.468 0.472 0.897
Mo 0.981 0.392 0.410
F 0.244 0.361 0.345
F 0.996 0.146 0.466
F 0.037 0.443 0.647
F 0.806 0.937 0.943
F 0.925 0.343 0.171
F 0.955 0.639 0.352
F 0.119 0.914 0.146
F 0.798 0.948 0.326
F 0.526 0.217 0.947
F 0.500 0.907 0.148
F 0.007 0.137 0.856
F 0.515 0.535 0.148
F 0.011 0.834 0.646
F 0.245 0.378 0.972
F 0.567 0.696 0.831
F 0.600 0.017 0.624
F 0.967 0.653 0.964
F 0.725 0.414 0.853
F 0.290 0.975 0.834
F 0.720 0.407 0.474
F 0.263 0.669 0.871
F 0.538 0.224 0.320
F 0.278 0.662 0.414
F 0.584 0.699 0.448
F 0.304 0.989 0.440
F 0.418 0.409 0.648
Co has 6 or 7 F at 1.98–2.20 Å; Mo has 6 or 7 F at 1.90–2.09 Å.
Volume 12.82 Å³/atom. Energy +6.5 meV/atom.

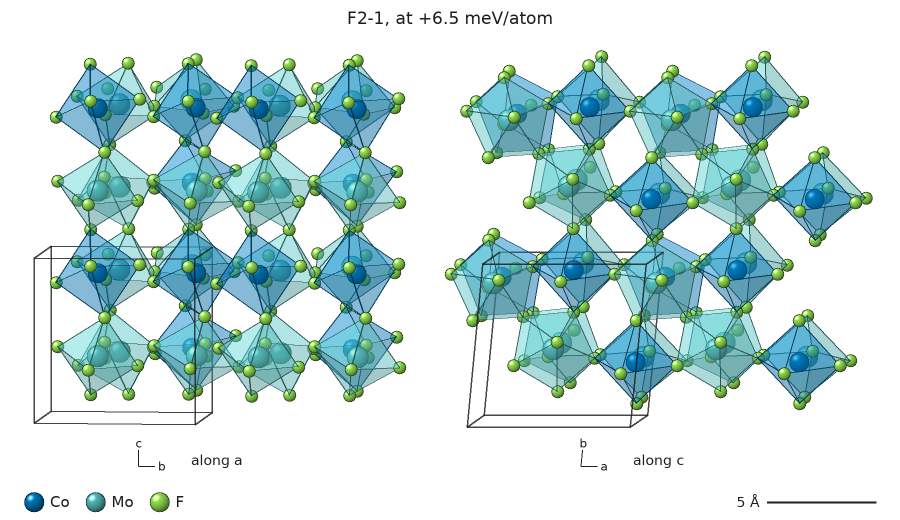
F2-1, at +6.5 meV/atom, seen along a (left) and along c (right), with its conventional cell outlined. Polyhedra are drawn round Co and Mo.

The special quasirandom structure of F2, relaxed:
P1; a 7.588, b 7.607, c 7.619, α 89.9, β 89.8, γ 83.5
Co 0.451 0.040 0.887
Co 0.939 0.112 0.893
Co 0.450 0.038 0.388
Mo 0.937 0.120 0.394
Mo 0.013 0.605 0.907
Mo 0.531 0.525 0.394
Mo 0.531 0.522 0.894
Mo 0.017 0.607 0.406
F 0.757 0.637 0.339
F 0.997 0.864 0.473
F 0.956 0.546 0.658
F 0.212 0.060 0.920
F 0.078 0.668 0.154
F 0.048 0.348 0.344
F 0.899 0.066 0.145
F 0.185 0.052 0.343
F 0.469 0.774 0.939
F 0.484 0.083 0.135
F 0.993 0.844 0.833
F 0.470 0.473 0.144
F 0.968 0.179 0.644
F 0.763 0.639 0.973
F 0.428 0.306 0.834
F 0.418 0.991 0.640
F 0.043 0.365 0.978
F 0.263 0.586 0.837
F 0.690 0.025 0.853
F 0.276 0.588 0.476
F 0.732 0.348 0.893
F 0.462 0.769 0.332
F 0.740 0.332 0.378
F 0.435 0.306 0.448
F 0.716 0.023 0.437
F 0.591 0.575 0.644
Co has 6 or 7 F at 1.82–2.26 Å; Mo has 6 or 7 F at 1.89–2.14 Å.
Volume 12.85 Å³/atom. Energy +67.2 meV/atom.

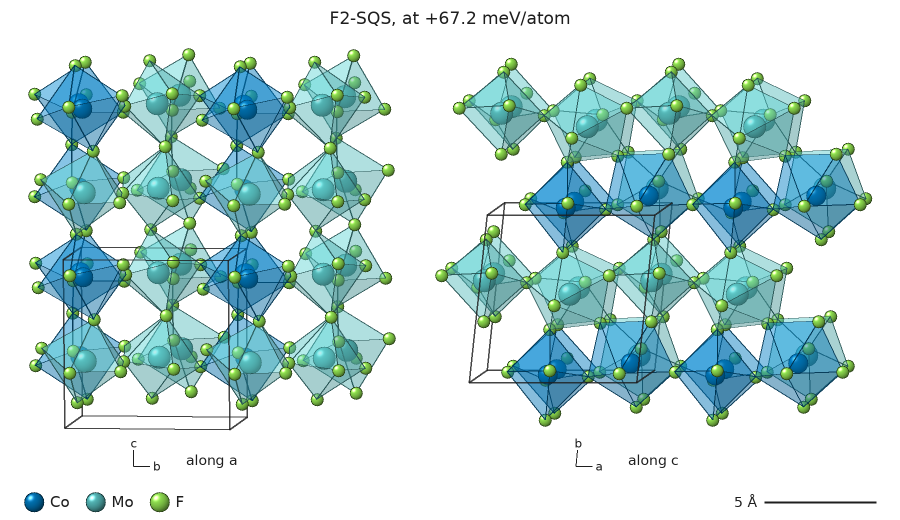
F2-SQS, at +67.2 meV/atom, seen along a (left) and along c (right), with its conventional cell outlined. Polyhedra are drawn round Co and Mo.

## Framework F3

Framework F3 was taken from state S18. In its cell of 34 atoms, Co and Mo share sites, which gives 56 arrangements. With the shared sites taken as alike it has space group C2/m, and 4 symmetry operations map the cell on itself. Symmetry leaves 28 distinct ones, and all were relaxed.

At 300 K, kT = 0.02585 eV. For F3, the 10 largest terms g exp(−ΔE/kT), with ΔE in eV for the cell of 34 atoms above its lowest ordering, and g the number of arrangements that an ordering stands for:
2 × exp(−0.0000/0.02585) = 2
2 × exp(−0.1190/0.02585) = 0.02001
2 × exp(−0.2423/0.02585) = 0.0001702
2 × exp(−0.5107/0.02585) = 5.265e-09
2 × exp(−0.6167/0.02585) = 8.719e-11
2 × exp(−0.6388/0.02585) = 3.709e-11
2 × exp(−0.6690/0.02585) = 1.154e-11
2 × exp(−0.6693/0.02585) = 1.14e-11
2 × exp(−1.1297/0.02585) = 2.102e-19
2 × exp(−1.1845/0.02585) = 2.526e-20
The other 18 orderings add 0.
Z = 2.02, so F = −kT ln Z = -0.0182 eV for the cell, or -0.53 meV/atom. The mean ΔE is 0.0012 eV, so S = ln Z + ⟨ΔE⟩/kT = 0.703 + 0.046 = 0.750 k for the cell, against ln 56 = 4.025 k for a random arrangement.

At 900 K, kT = 0.07756 eV. For F3, the 10 largest terms g exp(−ΔE/kT), with ΔE in eV for the cell of 34 atoms above its lowest ordering, and g the number of arrangements that an ordering stands for:
2 × exp(−0.0000/0.07756) = 2
2 × exp(−0.1190/0.07756) = 0.431
2 × exp(−0.2423/0.07756) = 0.08796
2 × exp(−0.5107/0.07756) = 0.002762
2 × exp(−0.6167/0.07756) = 0.0007039
2 × exp(−0.6388/0.07756) = 0.0005294
2 × exp(−0.6690/0.07756) = 0.0003587
2 × exp(−0.6693/0.07756) = 0.0003573
2 × exp(−1.1297/0.07756) = 9.438e-07
2 × exp(−1.1845/0.07756) = 4.658e-07
The other 18 orderings add 2.974e-07.
Z = 2.524, so F = −kT ln Z = -0.0718 eV for the cell, or -2.11 meV/atom. The mean ΔE is 0.0298 eV, so S = ln Z + ⟨ΔE⟩/kT = 0.926 + 0.385 = 1.310 k for the cell, against ln 56 = 4.025 k for a random arrangement.

For F3 against temperature: the mean energy and the free energy of the arrangements (meV/atom above the lowest state, without vibrations), their entropy and heat capacity (k per atom), the lowest ordering's share, and the Warren–Cowley parameters of nearest shared sites (Co-Mo), which are negative where unlike neighbours are commoner than by chance. Where the atoms' sizes differ much, that shell can miss the longer bonds, and since the parameters are normalised by the overall composition they can then pass their usual bounds. An ordering's symmetry copies count as arrangements here. A random arrangement's entropy is 0.118 k per atom.
100 K: E +7.0, F +6.8, S 0.020, C 0.000, lowest 100%, α -0.54
200 K: E +7.0, F +6.7, S 0.021, C 0.001, lowest 100%, α -0.54
300 K: E +7.0, F +6.5, S 0.022, C 0.006, lowest 99%, α -0.54
450 K: E +7.2, F +6.2, S 0.026, C 0.014, lowest 95%, α -0.54
600 K: E +7.4, F +5.8, S 0.031, C 0.018, lowest 90%, α -0.54
750 K: E +7.6, F +5.4, S 0.035, C 0.020, lowest 85%, α -0.54
900 K: E +7.9, F +4.9, S 0.039, C 0.020, lowest 79%, α -0.55
1050 K: E +8.2, F +4.4, S 0.042, C 0.021, lowest 74%, α -0.55
1200 K: E +8.4, F +3.8, S 0.045, C 0.023, lowest 70%, α -0.55
1500 K: E +9.1, F +2.6, S 0.050, C 0.026, lowest 63%, α -0.55
1800 K: E +9.8, F +1.2, S 0.055, C 0.029, lowest 56%, α -0.55

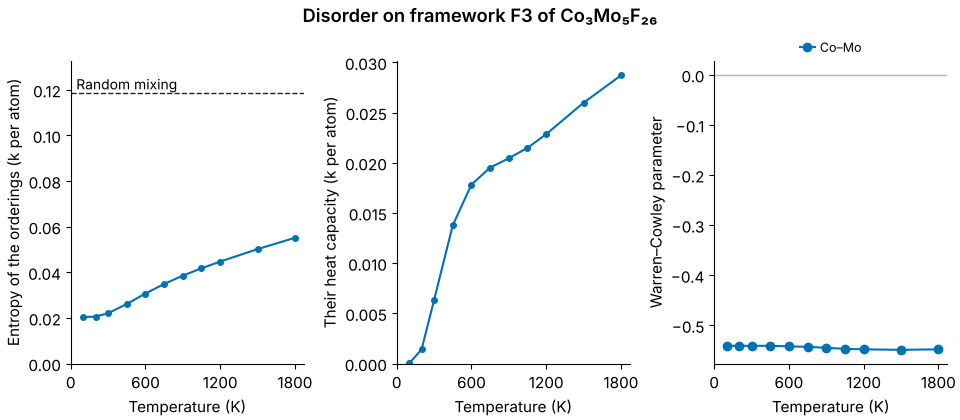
The orderings of framework F3 in equilibrium, without vibrations. Their entropy is 0.022 k per atom at 300 K and 0.039 at 900 K, against 0.118 for random mixing. A negative Warren–Cowley parameter means that unlike neighbours are commoner than by chance.

The lowest ordering of F3:
P1; a 7.704, b 7.709, c 9.336, α 112.9, β 112.9, γ 93.2
Co 0.760 0.238 0.521
Co 0.000 0.978 0.001
Co 0.524 0.503 0.049
Mo 0.240 0.718 0.480
Mo 0.503 0.980 0.006
Mo 0.016 0.494 0.033
Mo 0.743 0.722 0.487
Mo 0.258 0.237 0.518
F 0.633 0.107 0.261
F 0.494 0.172 0.513
F 0.212 0.736 0.265
F 0.054 0.483 0.265
F 0.366 0.848 0.738
F 0.514 0.810 0.531
F 0.890 0.370 0.783
F 0.717 0.492 0.530
F 0.065 0.235 0.003
F 0.938 0.725 0.005
F 0.747 0.035 0.002
F 0.257 0.924 0.006
F 0.020 0.298 0.517
F 0.383 0.358 0.764
F 0.183 0.980 0.519
F 0.336 0.496 0.522
F 0.014 0.674 0.528
F 0.765 0.703 0.278
F 0.814 0.995 0.533
F 0.510 0.533 0.278
F 0.248 0.537 0.998
F 0.750 0.417 0.000
F 0.454 0.218 0.000
F 0.543 0.735 0.996
F 0.132 0.113 0.267
F 0.871 0.847 0.742
Co has 6 or 7 F at 1.98–2.20 Å; Mo has 6 or 7 F at 1.89–2.11 Å.
Volume 13.41 Å³/atom. Energy +7.0 meV/atom.

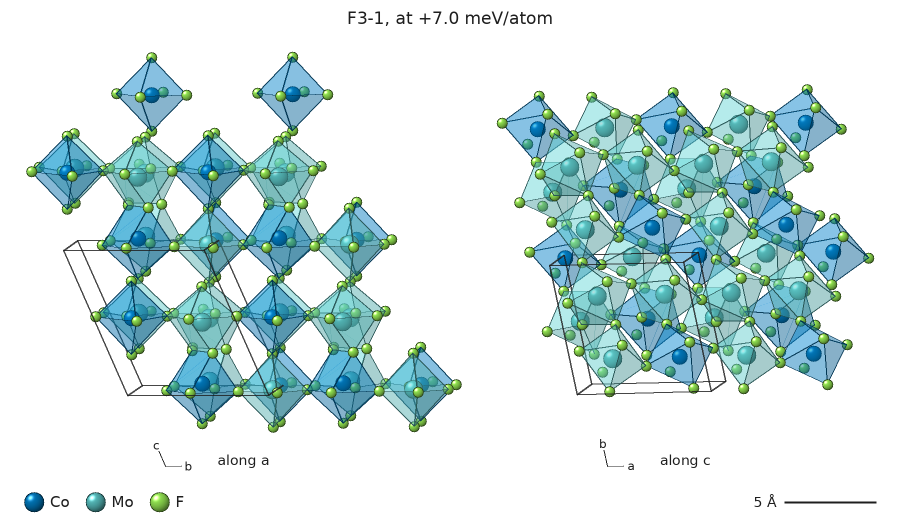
F3-1, at +7.0 meV/atom, seen along a (left) and along c (right), with its conventional cell outlined. Polyhedra are drawn round Co and Mo.

The special quasirandom structure of F3, relaxed:
P1; a 7.632, b 7.805, c 9.135, α 112.6, β 111.1, γ 94.2
Co 0.778 0.254 0.480
Co 0.033 0.003 0.002
Co 0.529 0.008 0.001
Mo 0.506 0.489 0.961
Mo 0.258 0.740 0.510
Mo 0.022 0.497 0.987
Mo 0.296 0.248 0.515
Mo 0.762 0.758 0.485
F 0.966 0.396 0.746
F 0.791 0.506 0.453
F 0.159 0.684 0.650
F 0.468 0.895 0.741
F 0.086 0.612 0.242
F 0.236 0.451 0.434
F 0.596 0.120 0.246
F 0.571 0.308 0.562
F 0.798 0.977 0.035
F 0.257 0.035 0.954
F 0.961 0.250 0.977
F 0.090 0.752 0.018
F 0.721 0.000 0.503
F 0.675 0.651 0.227
F 0.020 0.851 0.492
F 0.482 0.682 0.446
F 0.318 0.975 0.477
F 0.346 0.234 0.747
F 0.020 0.192 0.466
F 0.407 0.506 0.729
F 0.469 0.742 0.012
F 0.603 0.302 0.034
F 0.750 0.530 0.931
F 0.291 0.460 0.035
F 0.853 0.844 0.728
F 0.216 0.117 0.269
Co has 6 F at 1.87–2.20 Å; Mo has 6 or 7 F at 1.86–2.08 Å.
Volume 13.37 Å³/atom. Energy +41.8 meV/atom.

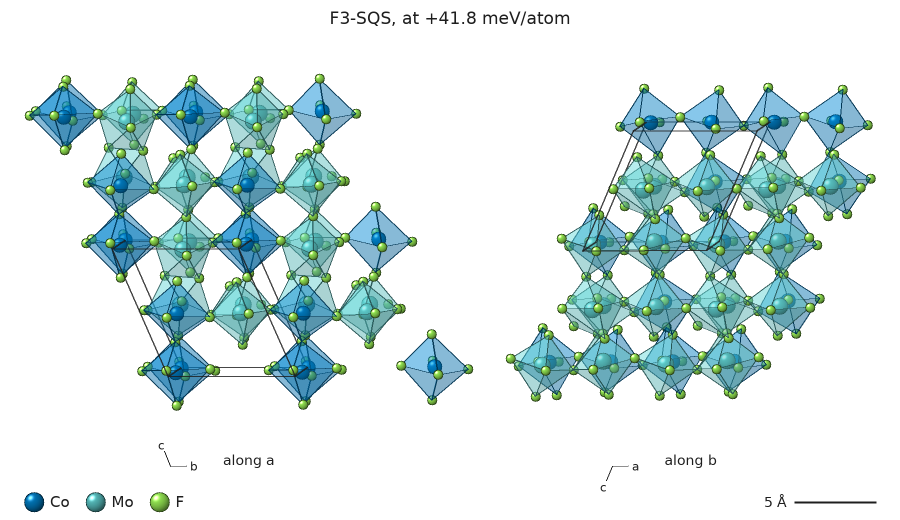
F3-SQS, at +41.8 meV/atom, seen along a (left) and along b (right), with its conventional cell outlined. Polyhedra are drawn round Co and Mo.

## Competing phases

42 phases of these elements were relaxed in the same potential. They are known or predicted structures, some with an element swapped. The lowest mixture of them with the composition Co3Mo5F26, by shares of the atoms, with formation energies in eV per atom:
0.7059 of CoMoF6 (P-1), -2.4023
0.2941 of MoF4 (C2/c), -2.3818
The mixture's formation energy is -2.3962 and that of the lowest state of Co3Mo5F26 is -2.3820 eV per atom, so the crystal lies 14.2 meV/atom above the mixture at 0 K, without zero-point energy. At 0 K in this potential, Co3Mo5F26 is unstable against decomposition into CoMoF6 and MoF4. A competing phase that the list lacks would raise that height.

Other phases, with the space group that each started in, its formation energy in eV per atom and its height in meV per atom above that mixture's plane, which isn't unique, as the mixture has fewer phases than elements:
MoF3 (R-3c) -2.356, 0
MoF5 (C2/m) -2.396, +3
MoF5 (Pbcm) -2.390, +9
MoF4 (P42/mnm) -2.363, +19
MoF3 (Pm-3m) -2.321, +35
MoF4 (P1) -2.345, +37
MoF6 (R-3) -2.367, +44
MoF6 (Pnma) -2.367, +44
MoF5 (C2/c) -2.331, +68
MoF6 (Im-3m) -2.333, +78
CoF2 (P42/mnm) -2.324, +112
CoF2 (Pbcn) -2.311, +126
CoF2 (P4/nbm) -2.244, +192
Co2F5 (Fdd2) -2.096, +347
CoF3 (R-3c) -2.035, +413
CoF3 (P321) -2.006, +442
Co2F7 (P21) -1.721, +732
Co2F7 (C2/c) -1.676, +776
Co2F7 (P-1) -1.659, +793
CoF4 (Fdd2) -1.485, +970
CoF4 (I41/a) -1.478, +978
CoF4 (Fdd2) -1.477, +979
CoF5 (Pnma) -1.163, +1297
CoF6 (C2/c) -1.047, +1417
CoF6 (Pnma) -0.859, +1604
CoF6 (Im-3m) -0.839, +1625
Mo (Im-3m) 0.000, +1973
Co7Mo6 (R-3m) 0.042, +2212
Co (P-3m1) 0.000, +2341
Co (P63/mmc) 0.000, +2341
Co (P63/mmc) 0.003, +2344
Co (Fm-3m) 0.009, +2350
Mo (Fm-3m) 0.476, +2449
F2 (C2/c) 0.000, +2484
F2 (Cmce) 0.001, +2485
F2 (C2/m) 0.002, +2486
Mo (P2/c) 0.551, +2524

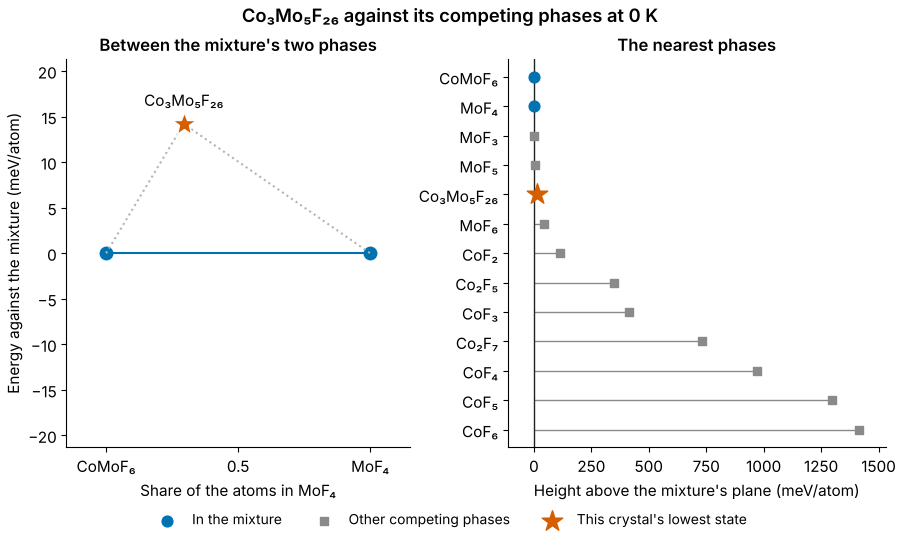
At 0 K the lowest state of Co3Mo5F26 lies 14.2 meV/atom above the lowest mixture of the competing phases that were tried, which by shares of the atoms is 71% CoMoF6 and 29% MoF4. On the right, the lowest form of each nearby phase is set against a plane through the mixture's energies. With fewer phases than elements that plane isn't unique, so the other phases' heights depend on its choice.

## The polymorphs against temperature

A polymorph is one ordered structure, or one framework with all its orderings, and states of nearly the same structure count as one. Its free energy is its static energy, with the free energy of its own orderings if it has any, plus harmonic vibrations, which for a framework are interpolated between those of up to three orderings. The symmetry copies of a framework's lowest ordering don't count as entropy in it. Polymorphs don't mix: at each temperature the crystal takes the one of lowest free energy. The harmonic estimate flatters floppy frameworks, above all when hot, and knows nothing of melting. Orderings are worked out for only a few frameworks at most, so any other polymorph has no entropy of mixing, and its free energy is an upper bound.

The polymorphs in order of free energy at 300 K, with the space group (at a tolerance of its own, so it can differ from the other tables') and the volume in Å³/atom of the lowest state, and the energy in meV per atom above the products: static, and then the free energy at 100, 300, 600 and 900 K:
F1, P-1, 13.21: +14.2; +14.2, +13.6, +19.5, +40.1 (orderings of one framework)
F3, P1, 13.41: +21.2; +21.7, +21.9, +29.0, +50.4 (orderings of one framework)
F2, P1, 12.82: +20.8; +22.0, +23.1, +31.9, +55.4 (orderings of one framework)
S52, Cm, 12.97: +24.1; +25.0, +25.6, +33.6, +56.2
S38, Cm, 12.92: +23.3; +24.5, +25.7, +34.6, +58.1
S45, P1, 12.62: +23.6; +25.1, +27.2, +37.5, +62.4
S73, P1, 12.78: +25.3; +26.5, +27.8, +36.9, +60.6
S112, P1, 12.78: +27.1; +28.3, +29.8, +39.2, +63.2
S134, P1, 12.76: +28.0; +29.0, +30.0, +38.6, +61.8
S133, P1, 12.91: +27.9; +28.9, +30.0, +38.8, +62.1
S197, P1, 13.68: +30.2; +30.5, +30.7, +38.0, +59.8 (vibrations borrowed from the most alike state)
S150, P1, 12.83: +28.5; +29.5, +30.8, +39.8, +63.5 (vibrations borrowed from the most alike state)
S224, P1, 13.50: +31.3; +32.0, +32.5, +40.3, +62.6 (vibrations borrowed from the most alike state)
S323, P1, 13.93: +34.2; +33.7, +32.6, +37.7, +57.4 (vibrations borrowed from the most alike state)
S526, P1, 13.41: +41.9; +40.2, +38.4, +42.0, +60.0 (vibrations borrowed from the most alike state)
S546, P1, 13.43: +42.7; +42.1, +40.6, +45.0, +64.0 (vibrations borrowed from the most alike state)
S587, P1, 13.02: +45.6; +43.9, +42.1, +45.6, +63.7 (vibrations borrowed from the most alike state)
S607, P1, 13.01: +46.8; +45.0, +43.2, +46.8, +64.9 (vibrations borrowed from the most alike state)
S772, P1, 13.55: +53.5; +52.9, +51.3, +55.7, +74.8 (vibrations borrowed from the most alike state)

Would Co3Mo5F26 split into other compounds? At each temperature in K, its lowest polymorph, that polymorph's free energy in meV per atom above the products', so that it splits where this is positive, and the reaction:
0 (static): S1, +14.2; Co3Mo5F26 → 3 CoMoF6 + 2 MoF4
100: F1, +14.2; Co3Mo5F26 → 3 CoMoF6 + 2 MoF4
200: F1, +13.9; Co3Mo5F26 → 3 CoMoF6 + 2 MoF4
300: F1, +13.6; Co3Mo5F26 → 3 CoMoF6 + 2 MoF4
450: F1, +16.6; 4 Co3Mo5F26 → 4 MoF3 + 12 CoMoF6 + Mo4F20 (gas)
600: F1, +19.5; 4 Co3Mo5F26 → 4 MoF3 + 12 CoMoF6 + Mo4F20 (gas)
750: F1, +26.3; Co3Mo5F26 → MoF3 + 3 CoMoF6 + MoF5 (gas)
900: F1, +40.1; 2 Co3Mo5F26 → 6 CoF2 + 5 MoF3 + 5 MoF5 (gas)

In this potential, at 100, 200 and 300 K Co3Mo5F26 is unstable, and would split into CoMoF6 and MoF4; at 450 and 600 K it is unstable, and would split into CoMoF6, MoF3 and Mo4F20 gas; at 750 K it is unstable, and would split into CoMoF6, MoF3 and MoF5 gas; at 900 K it is unstable, and would split into CoF2, MoF3 and MoF5 gas. The products are the lowest mixture of the competing phases at each temperature, as ordered harmonic solids or ideal gases at 1 bar. There are no liquids, so a temperature at which a gas appears is rough. They form no solid solutions, which flatters a hot crystal. Nothing here says how fast it would split. Among the products at 0 K, CoMoF6 and MoF4 came from a known structure with an element swapped.

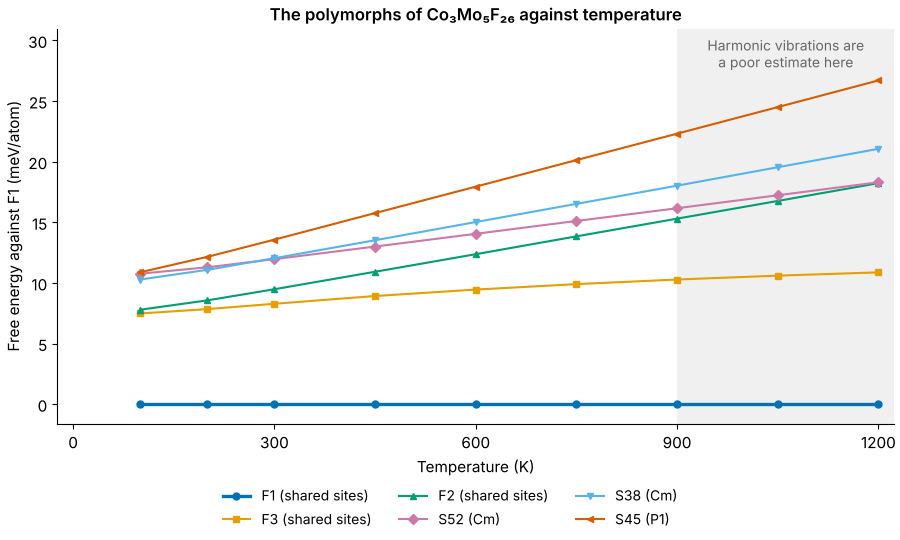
The free energies of the 6 polymorphs that come nearest to the lowest at some temperature up to 900 K, each with harmonic vibrations and any orderings of its own. The lowest is F1 from 100 to 900 K. The next is F3 at 300 K, 8.3 meV/atom higher, and F3 at 900 K, 10.3 meV/atom higher.

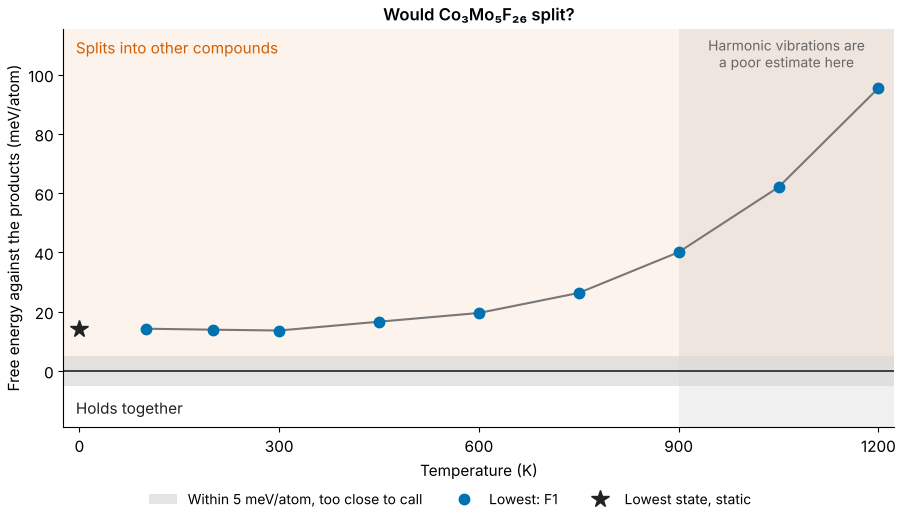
The free energy of the lowest polymorph against the lowest products at each temperature, in the learned potential with harmonic vibrations on both sides. It lies at +13.6 meV/atom at 300 K and +40.1 at 900 K. The products are CoMoF6 and MoF4 at 300 K, and CoF2, MoF3 and MoF5 gas at 900 K. By 1200 K they are CoF2, Mo and MoF5 gas. They form no solid solutions, and nothing is allowed to melt.
